# The vibrations of HfMo3F22

The nominal charges in HfMo3F22 are Hf +4, Mo +6 and F -1. These are the harmonic vibrations of its low states, in a learned interatomic potential.

## S1, at 0.0 meV/atom

Harmonic phonons, in a supercell of 104 atoms: the mean frequency is 9.39 THz and the highest 24.09 THz.
This small supercell only interpolates most wave vectors, so imaginary modes in it are weak evidence of instability. They came out at q = (0, 0.5, 0), 3.42i THz (its cell is too large to follow); q = (0, 0.5, 0.5), 3.37i THz (its cell is too large to follow); q = (0.5, 0, 0.5), 2.16i THz (its cell is too large to follow); q = (0.5, 0, 0), 2.11i THz (its cell is too large to follow).
On the mesh, 4.1% of the modes came out below 0.3i THz. Imaginary modes count as real in what follows.
The zero-point energy is 59.0 meV/atom. The vibrational free energy is 12.6 meV/atom at 300 K and -248.0 at 900 K, with entropies of 3.34 and 6.30 k per atom.

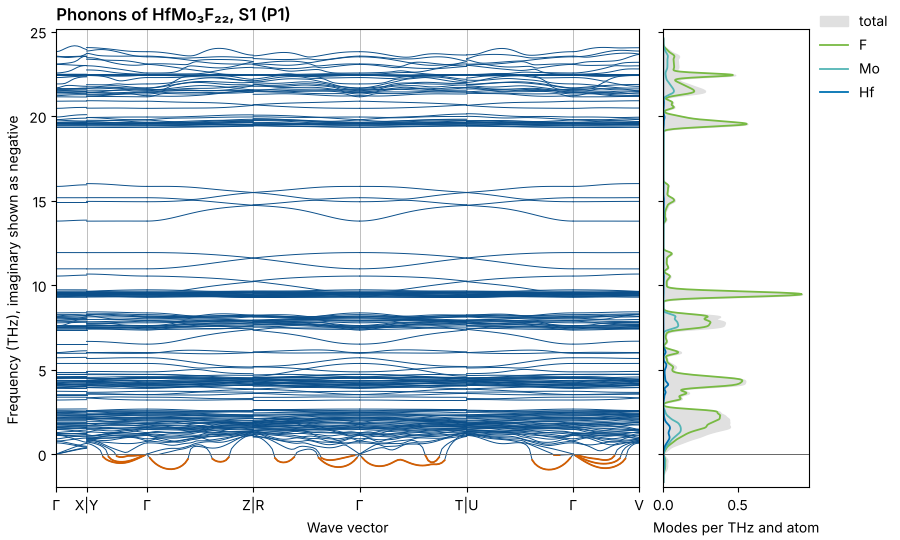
The phonon dispersion of S1, the lowest state, and its density of states by element, from finite displacements in a supercell of 832 atoms in the learned potential, with no splitting of longitudinal and transverse optical modes at Γ. A branch dips to 0.92i THz, but only where it is interpolated: at the wave vectors that the supercell holds, none is imaginary. The search's smaller supercell had given 3.42i THz at q = (0, 0.5, 0), which this one doesn't bear out. The top tenth of the frequency range, which ends near 24.1 THz, is 82% F and 18% Mo by kinetic energy, and the lowest 15% of the modes are 59% F and 29% Mo.

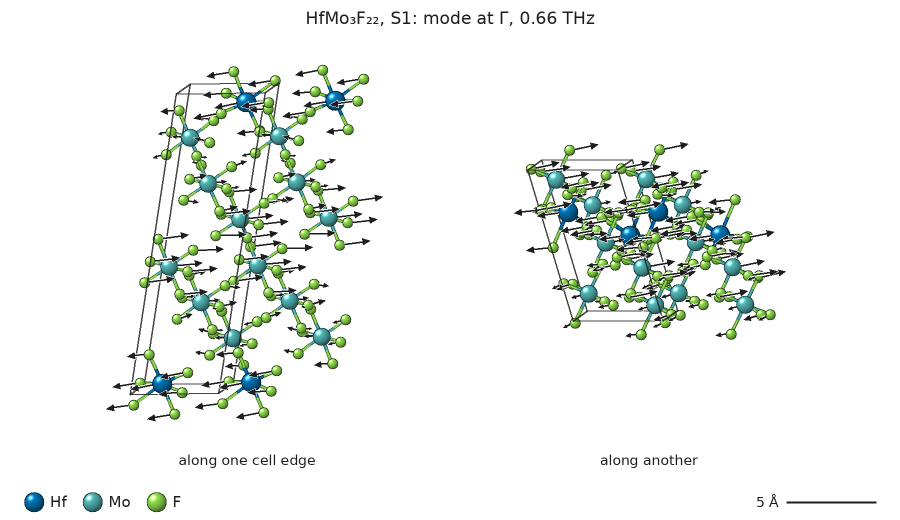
The lowest optical mode at Γ, in S1: 0.66 THz (22 cm⁻¹). By kinetic energy it is 43% F, 30% Hf and 27% Mo. The arrows give the atoms' displacements, much enlarged and seen along two edges of the cell. Those under 15% of the largest are left out.

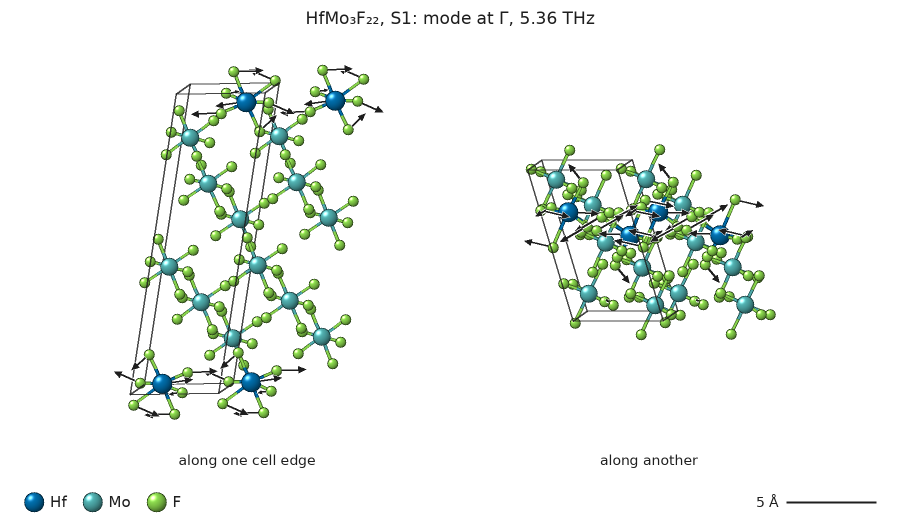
The mode at Γ in which Hf carries most of the motion, in S1: 5.36 THz (179 cm⁻¹). By kinetic energy it is 68% Hf and 32% F. The arrows give the atoms' displacements, much enlarged and seen along two edges of the cell. Those under 15% of the largest are left out.

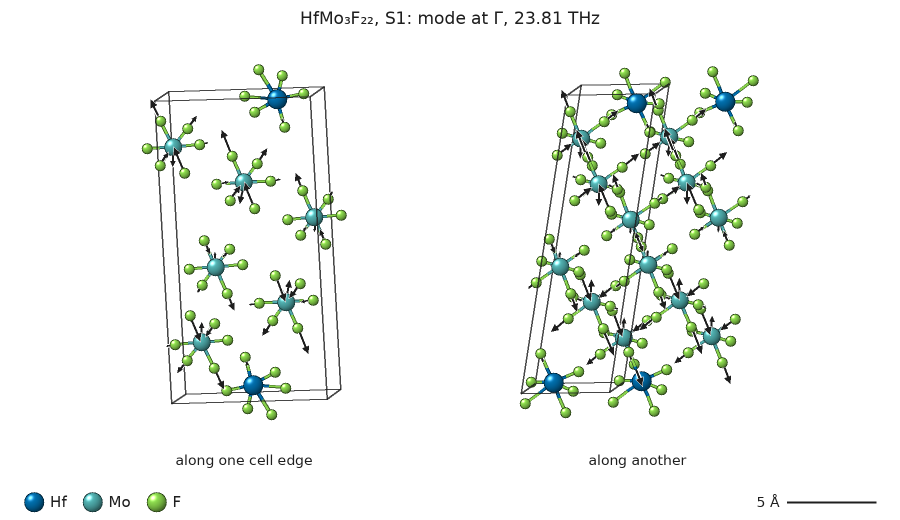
The highest mode at Γ, in S1: 23.81 THz (794 cm⁻¹). By kinetic energy it is 70% F and 30% Mo. The arrows give the atoms' displacements, much enlarged and seen along two edges of the cell. Those under 15% of the largest are left out.

## S2, at +0.1 meV/atom

Harmonic phonons, in a supercell of 104 atoms: the mean frequency is 9.42 THz and the highest 23.94 THz.
This small supercell only interpolates most wave vectors, so imaginary modes in it are weak evidence of instability. They came out at q = (0.5, 0, 0), 1.88i THz (its cell is too large to follow); q = (0.5, 0.5, 0), 1.80i THz (its cell is too large to follow); q = (0.5, 0, 0.5), 1.17i THz (its cell is too large to follow); q = (0, 0.5, 0.5), 1.01i THz (its cell is too large to follow).
On the mesh, 2.7% of the modes came out below 0.3i THz. Imaginary modes count as real in what follows.
The zero-point energy is 58.8 meV/atom. The vibrational free energy is 10.9 meV/atom at 300 K and -252.9 at 900 K, with entropies of 3.40 and 6.36 k per atom.

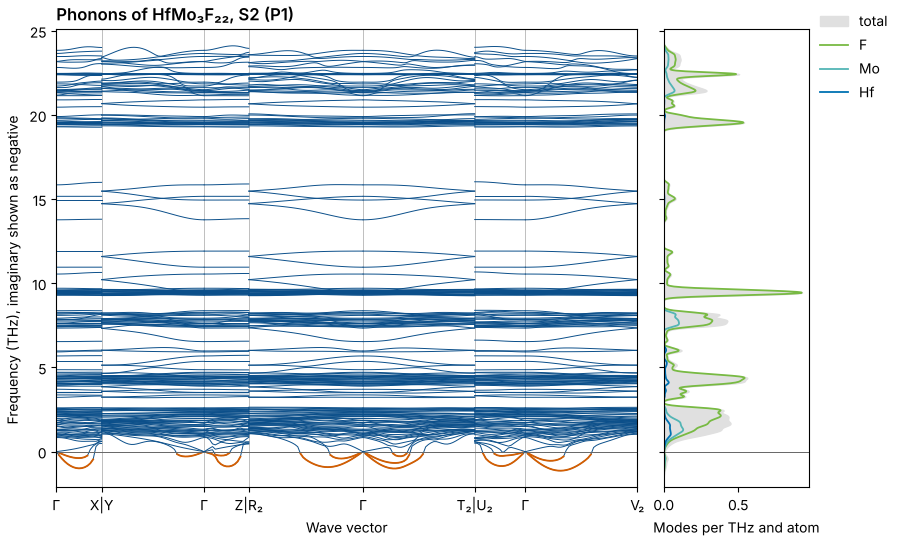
The phonon dispersion of S2, at +0.1 meV/atom, and its density of states by element, from finite displacements in a supercell of 832 atoms in the learned potential, with no splitting of longitudinal and transverse optical modes at Γ. A branch dips to 1.13i THz, but only where it is interpolated: at the wave vectors that the supercell holds, none is imaginary. The search's smaller supercell had given 1.88i THz at q = (0.5, 0, 0), which this one doesn't bear out. The top tenth of the frequency range, which ends near 24.1 THz, is 82% F and 18% Mo by kinetic energy, and the lowest 15% of the modes are 58% F and 30% Mo.

## S3, at +0.3 meV/atom

Harmonic phonons, in a supercell of 104 atoms: the mean frequency is 9.38 THz and the highest 23.87 THz.
This small supercell only interpolates most wave vectors, so imaginary modes in it are weak evidence of instability. They came out at q = (0.5, 0, 0), 3.11i THz (its cell is too large to follow); q = (0.5, 0, 0.5), 3.07i THz (its cell is too large to follow); q = (0, 0.5, 0), 2.43i THz (its cell is too large to follow); q = (0, 0.5, 0.5), 2.39i THz (its cell is too large to follow).
On the mesh, 4.2% of the modes came out below 0.3i THz. Imaginary modes count as real in what follows.
The zero-point energy is 58.9 meV/atom. The vibrational free energy is 12.4 meV/atom at 300 K and -248.6 at 900 K, with entropies of 3.35 and 6.31 k per atom.

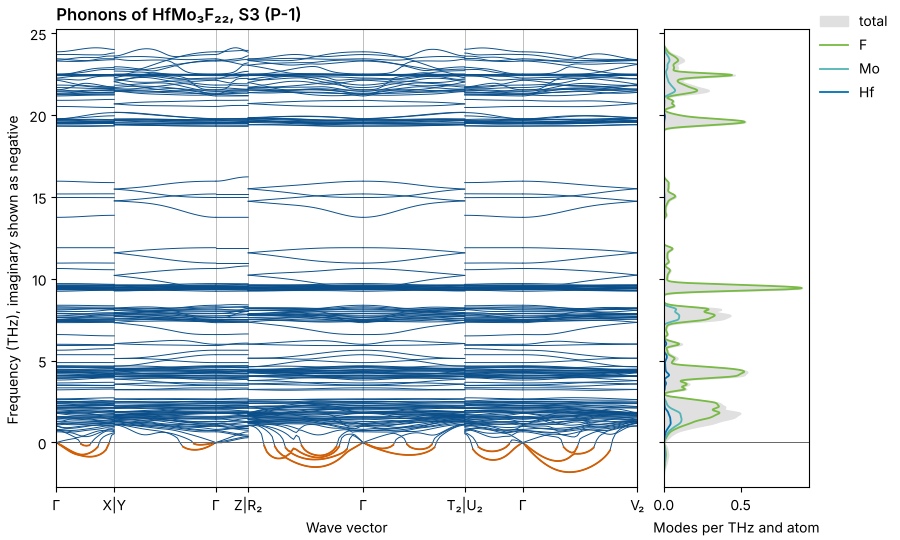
The phonon dispersion of S3, at +0.3 meV/atom, and its density of states by element, from finite displacements in a supercell of 832 atoms in the learned potential, with no splitting of longitudinal and transverse optical modes at Γ. A branch dips to 1.81i THz, but only where it is interpolated: at the wave vectors that the supercell holds, none is imaginary. The search's smaller supercell had given 3.11i THz at q = (0.5, 0, 0), which this one doesn't bear out. The top tenth of the frequency range, which ends near 24.2 THz, is 82% F and 18% Mo by kinetic energy, and the lowest 15% of the modes are 61% F and 28% Mo.
